# The statistical mechanics of KRbTlP3O9

The nominal charges in KRbTlP3O9 are K +1, Rb +1, Tl +1, P +5 and O -2. This works out the orderings within each of its polymorphs, which polymorph is lowest at each temperature, and whether it would split into other compounds. These energies come from a learned interatomic potential, not from DFT, and are for static structures at zero pressure. Heights are in meV per atom above the lowest state that the search found. A structure is given by its space group, its conventional cell in Å and degrees, and one atom of each site, with its Wyckoff position and fractional coordinates. Wave vectors and meshes refer to the primitive cell that was calculated, which isn't always the one printed. An atom's neighbours are those within 1.2 times the distance of its nearest, with each distance scaled by the two atoms' covalent radii, and any within the sum of those radii.

## Exchanges

The energy in eV to exchange two atoms and relax, from the cheapest to the dearest exchange tried:
In S1, in a cell of 60 atoms: P with K, 11.53 to 11.87; P with Tl, 6.79 to 11.75; K with Rb, 0.02 to 0.05; K with Tl, 0.04 to 0.08; Rb with Tl, 0.00 to 0.01.
In S1065, in a cell of 60 atoms: P with Tl, 5.82 to 11.72; K with Rb, 0.01 to 0.04; K with Tl, -0.01 to 0.03; Rb with Tl, 0.00 to 0.02.
In S1113, in a cell of 60 atoms: P with K, 8.71 to 9.60; P with Tl, 5.20 to 11.02; K with Rb, 0.03 to 0.07; K with Tl, 0.00 to 0.04; Rb with Tl, 0.00 to 0.03.
In S2526, in a cell of 45 atoms: P with K, 8.02 to 8.83; P with Tl, 2.38 to 12.24; K with Rb, -0.07 to 0.20; K with Tl, -0.07 to 0.31; Rb with Tl, -0.60 to 0.17.

## Framework F1

Framework F1 was taken from state S1. In its cell of 60 atoms, K, Rb and Tl share sites, which gives 34650 arrangements. With the shared sites taken as alike it has space group P21/c, and 6 symmetry operations map the cell on itself. 3201 distinct ones were relaxed. A lattice cluster expansion proposed most of them, by importance sampling, but every energy is the potential's own.

At 300 K, kT = 0.02585 eV. For F1, the 10 largest terms g exp(−ΔE/kT), with ΔE in eV for the cell of 60 atoms above its lowest ordering, and g the number of arrangements that an ordering stands for:
68.56 × exp(−0.0383/0.02585) = 15.56
61.16 × exp(−0.0476/0.02585) = 9.685
14.63 × exp(−0.0121/0.02585) = 9.178
56.76 × exp(−0.0503/0.02585) = 8.116
14.05 × exp(−0.0144/0.02585) = 8.048
14.91 × exp(−0.0178/0.02585) = 7.486
28.51 × exp(−0.0352/0.02585) = 7.318
29.83 × exp(−0.0375/0.02585) = 6.993
39.31 × exp(−0.0448/0.02585) = 6.942
31.78 × exp(−0.0406/0.02585) = 6.62
The other 3191 orderings add 2587.
Z = 2673, so F = −kT ln Z = -0.2040 eV for the cell, or -3.40 meV/atom. The mean ΔE is 0.0565 eV, so S = ln Z + ⟨ΔE⟩/kT = 7.891 + 2.186 = 10.077 k for the cell, against ln 34650 = 10.453 k for a random arrangement.

At 900 K, kT = 0.07756 eV. For F1, the 10 largest terms g exp(−ΔE/kT), with ΔE in eV for the cell of 60 atoms above its lowest ordering, and g the number of arrangements that an ordering stands for:
68.56 × exp(−0.0383/0.07756) = 41.82
61.16 × exp(−0.0476/0.07756) = 33.09
56.76 × exp(−0.0503/0.07756) = 29.68
65.25 × exp(−0.0623/0.07756) = 29.23
55.29 × exp(−0.0649/0.07756) = 23.96
50 × exp(−0.0593/0.07756) = 23.26
46.1 × exp(−0.0541/0.07756) = 22.96
39.31 × exp(−0.0448/0.07756) = 22.05
39.8 × exp(−0.0467/0.07756) = 21.8
44.35 × exp(−0.0577/0.07756) = 21.07
The other 3191 orderings add 1.342e+04.
Z = 1.369e+04, so F = −kT ln Z = -0.7387 eV for the cell, or -12.31 meV/atom. The mean ΔE is 0.0699 eV, so S = ln Z + ⟨ΔE⟩/kT = 9.525 + 0.901 = 10.425 k for the cell, against ln 34650 = 10.453 k for a random arrangement.

The lowest ordering of F1:
P1; a 7.613, b 10.399, c 11.932, α 85.5, β 84.6, γ 86.9
K 0.525 0.190 0.590
K 0.200 0.524 0.590
K 0.803 0.475 0.409
K 0.477 0.808 0.407
Rb 0.935 0.284 0.088
Rb 0.602 0.618 0.096
Rb 0.403 0.378 0.904
Rb 0.868 0.860 0.591
Tl 0.732 0.039 0.906
Tl 0.132 0.141 0.408
Tl 0.274 0.956 0.090
Tl 0.070 0.707 0.911
P 0.287 0.889 0.676
P 0.453 0.226 0.182
P 0.380 0.434 0.330
P 0.207 0.108 0.813
P 0.943 0.233 0.674
P 0.118 0.548 0.184
P 0.063 0.766 0.323
P 0.882 0.448 0.815
P 0.620 0.561 0.669
P 0.798 0.893 0.186
P 0.711 0.107 0.327
P 0.543 0.768 0.820
O 0.481 0.866 0.719
O 0.481 0.365 0.225
O 0.184 0.459 0.291
O 0.180 0.966 0.775
O 0.847 0.112 0.674
O 0.262 0.204 0.181
O 0.794 0.232 0.330
O 0.398 0.130 0.812
O 0.309 0.975 0.570
O 0.574 0.214 0.078
O 0.362 0.342 0.432
O 0.086 0.124 0.916
O 0.141 0.200 0.708
O 0.153 0.691 0.217
O 0.865 0.800 0.289
O 0.851 0.305 0.780
O 0.534 0.437 0.666
O 0.926 0.530 0.188
O 0.468 0.557 0.334
O 0.075 0.467 0.812
O 0.961 0.324 0.572
O 0.236 0.526 0.081
O 0.045 0.678 0.426
O 0.765 0.467 0.919
O 0.816 0.538 0.709
O 0.821 0.035 0.226
O 0.517 0.129 0.283
O 0.518 0.629 0.775
O 0.200 0.765 0.677
O 0.608 0.868 0.185
O 0.161 0.886 0.320
O 0.733 0.791 0.825
O 0.636 0.653 0.568
O 0.921 0.883 0.082
O 0.689 0.017 0.430
O 0.418 0.776 0.923
Rb has 7 O at 2.82–3.19 Å; K has 7 O at 2.72–3.15 Å; Tl has 7 O at 2.80–3.18 Å; P has 4 O at 1.48–1.61 Å.
Volume 15.61 Å³/atom. Energy 0.0 meV/atom.

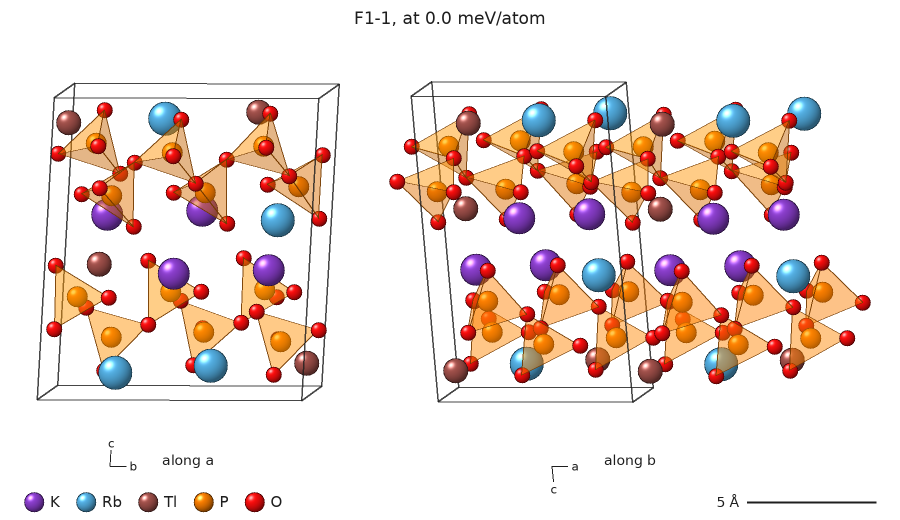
F1-1, at 0.0 meV/atom, seen along a (left) and along b (right), with its conventional cell outlined. Polyhedra are drawn round P, and the bonds of Rb, K and Tl are left out.

The special quasirandom structure of F1, relaxed:
P1; a 7.579, b 10.478, c 11.916, α 86.1, β 84.6, γ 86.5
K 0.935 0.284 0.091
K 0.729 0.046 0.908
K 0.863 0.862 0.591
K 0.471 0.807 0.410
Rb 0.525 0.191 0.594
Rb 0.195 0.525 0.592
Rb 0.804 0.472 0.409
Rb 0.062 0.711 0.910
Tl 0.138 0.143 0.405
Tl 0.596 0.625 0.089
Tl 0.406 0.375 0.907
Tl 0.265 0.957 0.094
P 0.278 0.894 0.677
P 0.463 0.225 0.177
P 0.387 0.439 0.320
P 0.204 0.105 0.825
P 0.950 0.223 0.678
P 0.124 0.552 0.177
P 0.051 0.769 0.320
P 0.879 0.437 0.822
P 0.624 0.566 0.678
P 0.782 0.888 0.182
P 0.716 0.102 0.323
P 0.547 0.781 0.818
O 0.477 0.869 0.714
O 0.491 0.365 0.217
O 0.190 0.462 0.282
O 0.178 0.966 0.783
O 0.861 0.101 0.679
O 0.271 0.208 0.172
O 0.808 0.223 0.324
O 0.395 0.124 0.831
O 0.295 0.981 0.574
O 0.591 0.206 0.077
O 0.373 0.353 0.424
O 0.074 0.122 0.925
O 0.146 0.198 0.719
O 0.147 0.693 0.216
O 0.853 0.796 0.284
O 0.845 0.299 0.780
O 0.532 0.445 0.673
O 0.935 0.527 0.174
O 0.472 0.563 0.320
O 0.071 0.454 0.824
O 0.969 0.309 0.574
O 0.251 0.539 0.075
O 0.035 0.684 0.425
O 0.757 0.453 0.925
O 0.819 0.534 0.719
O 0.817 0.029 0.219
O 0.520 0.132 0.282
O 0.522 0.638 0.782
O 0.189 0.772 0.676
O 0.589 0.870 0.188
O 0.145 0.889 0.318
O 0.738 0.805 0.817
O 0.646 0.655 0.576
O 0.895 0.871 0.075
O 0.695 0.014 0.425
O 0.426 0.796 0.922
Rb has 7 O at 2.82–3.16 Å; K has 7 O at 2.76–3.15 Å; Tl has 7 O at 2.79–3.18 Å; P has 4 O at 1.48–1.61 Å.
Volume 15.64 Å³/atom. Energy +1.6 meV/atom.

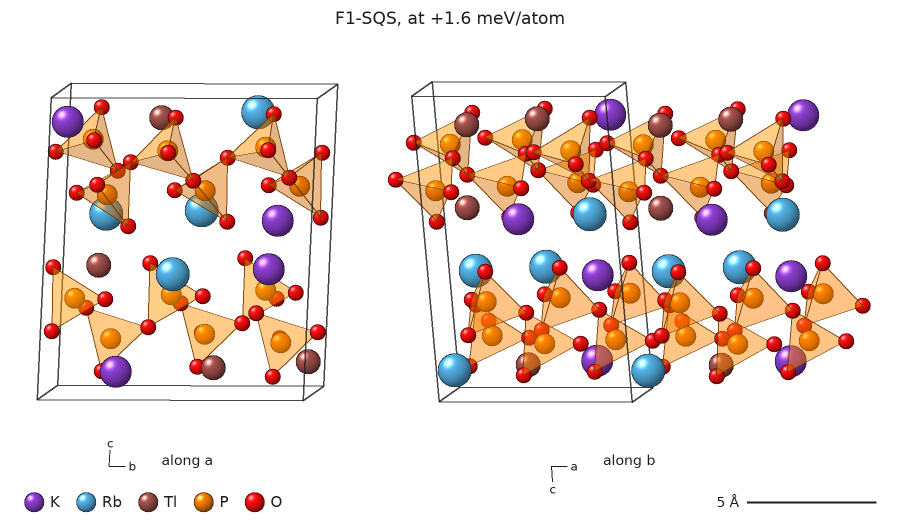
F1-SQS, at +1.6 meV/atom, seen along a (left) and along b (right), with its conventional cell outlined. Polyhedra are drawn round P, and the bonds of Rb, K and Tl are left out.

## Framework F2

Framework F2 was taken from state S1065. In its cell of 60 atoms, K, Rb and Tl share sites, which gives 34650 arrangements. With the shared sites taken as alike it has space group P212121, and 3 symmetry operations map the cell on itself. 1938 distinct ones were relaxed. A lattice cluster expansion proposed most of them, by importance sampling, but every energy is the potential's own.

At 300 K, kT = 0.02585 eV. For F2, the 10 largest terms g exp(−ΔE/kT), with ΔE in eV for the cell of 60 atoms above its lowest ordering, and g the number of arrangements that an ordering stands for:
39.43 × exp(−0.0124/0.02585) = 24.39
36.95 × exp(−0.0115/0.02585) = 23.67
39.71 × exp(−0.0142/0.02585) = 22.91
53.1 × exp(−0.0224/0.02585) = 22.34
54.37 × exp(−0.0260/0.02585) = 19.9
36.81 × exp(−0.0188/0.02585) = 17.76
44.45 × exp(−0.0239/0.02585) = 17.65
43.37 × exp(−0.0244/0.02585) = 16.86
31.27 × exp(−0.0175/0.02585) = 15.88
53 × exp(−0.0335/0.02585) = 14.51
The other 1928 orderings add 4181.
Z = 4376, so F = −kT ln Z = -0.2167 eV for the cell, or -3.61 meV/atom. The mean ΔE is 0.0481 eV, so S = ln Z + ⟨ΔE⟩/kT = 8.384 + 1.860 = 10.244 k for the cell, against ln 34650 = 10.453 k for a random arrangement.

At 900 K, kT = 0.07756 eV. For F2, the 10 largest terms g exp(−ΔE/kT), with ΔE in eV for the cell of 60 atoms above its lowest ordering, and g the number of arrangements that an ordering stands for:
123.4 × exp(−0.0679/0.07756) = 51.4
108.4 × exp(−0.0591/0.07756) = 50.62
90 × exp(−0.0505/0.07756) = 46.92
95.46 × exp(−0.0565/0.07756) = 46.06
83.49 × exp(−0.0482/0.07756) = 44.86
107.3 × exp(−0.0710/0.07756) = 42.92
53.1 × exp(−0.0224/0.07756) = 39.79
70.76 × exp(−0.0453/0.07756) = 39.46
76.75 × exp(−0.0518/0.07756) = 39.34
54.37 × exp(−0.0260/0.07756) = 38.89
The other 1928 orderings add 1.621e+04.
Z = 1.665e+04, so F = −kT ln Z = -0.7539 eV for the cell, or -12.56 meV/atom. The mean ΔE is 0.0556 eV, so S = ln Z + ⟨ΔE⟩/kT = 9.720 + 0.717 = 10.437 k for the cell, against ln 34650 = 10.453 k for a random arrangement.

The lowest ordering of F2:
P1; a 7.492, b 10.425, c 12.730, α 105.5, β 100.8, γ 92.9
K 0.870 0.679 0.339
K 0.047 0.360 0.158
K 0.200 0.012 0.338
K 0.379 0.692 0.160
Rb 0.527 0.713 0.841
Rb 0.535 0.347 0.339
Rb 0.186 0.379 0.840
Rb 0.560 0.245 0.659
Tl 0.219 0.917 0.656
Tl 0.898 0.582 0.656
Tl 0.712 0.023 0.158
Tl 0.854 0.043 0.839
P 0.337 0.494 0.570
P 0.322 0.674 0.429
P 0.458 0.119 0.936
P 0.549 0.393 0.077
P 0.996 0.156 0.559
P 0.008 0.340 0.423
P 0.117 0.781 0.936
P 0.206 0.057 0.069
P 0.663 0.819 0.564
P 0.660 0.997 0.425
P 0.787 0.447 0.936
P 0.883 0.720 0.077
O 0.693 0.452 0.178
O 0.426 0.163 0.833
O 0.279 0.563 0.324
O 0.266 0.501 0.672
O 0.262 0.105 0.969
O 0.572 0.235 0.040
O 0.225 0.374 0.467
O 0.279 0.624 0.532
O 0.917 0.463 0.426
O 0.552 0.997 0.939
O 0.688 0.740 0.077
O 0.532 0.477 0.569
O 0.336 0.119 0.176
O 0.077 0.823 0.832
O 0.983 0.230 0.318
O 0.927 0.169 0.663
O 0.926 0.770 0.974
O 0.235 0.901 0.037
O 0.878 0.036 0.458
O 0.947 0.286 0.520
O 0.564 0.118 0.424
O 0.214 0.661 0.939
O 0.355 0.414 0.078
O 0.189 0.132 0.557
O 0.025 0.780 0.179
O 0.752 0.489 0.833
O 0.625 0.880 0.325
O 0.594 0.828 0.668
O 0.593 0.439 0.973
O 0.908 0.563 0.039
O 0.540 0.705 0.461
O 0.619 0.954 0.531
O 0.233 0.799 0.436
O 0.878 0.324 0.939
O 0.008 0.075 0.059
O 0.855 0.793 0.560
Rb has 7 O at 2.83–3.14 Å; K has 7 O at 2.76–3.14 Å; Tl has 7 O at 2.74–3.18 Å; P has 4 O at 1.48–1.61 Å.
Volume 15.60 Å³/atom. Energy +1.6 meV/atom.

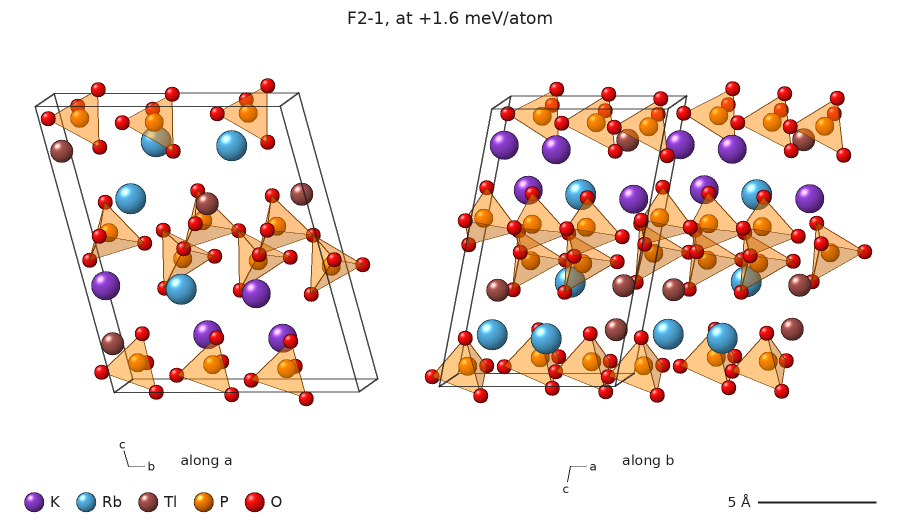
F2-1, at +1.6 meV/atom, seen along a (left) and along b (right), with its conventional cell outlined. Polyhedra are drawn round P, and the bonds of Rb, K and Tl are left out.

The special quasirandom structure of F2, relaxed:
P1; a 7.503, b 10.424, c 12.682, α 105.3, β 100.5, γ 92.8
K 0.223 0.911 0.658
K 0.526 0.714 0.842
K 0.202 0.011 0.340
K 0.852 0.049 0.840
Rb 0.866 0.683 0.341
Rb 0.050 0.358 0.163
Rb 0.901 0.580 0.663
Rb 0.376 0.694 0.156
Tl 0.543 0.347 0.343
Tl 0.190 0.374 0.839
Tl 0.711 0.024 0.159
Tl 0.548 0.249 0.658
P 0.340 0.498 0.572
P 0.335 0.677 0.431
P 0.454 0.109 0.932
P 0.546 0.386 0.066
P 0.996 0.151 0.568
P 0.009 0.334 0.433
P 0.117 0.783 0.925
P 0.204 0.052 0.069
P 0.666 0.828 0.575
P 0.655 0.006 0.434
P 0.789 0.450 0.928
P 0.878 0.723 0.066
O 0.684 0.448 0.170
O 0.417 0.145 0.825
O 0.304 0.565 0.327
O 0.279 0.512 0.678
O 0.262 0.104 0.970
O 0.573 0.230 0.031
O 0.225 0.376 0.474
O 0.281 0.627 0.532
O 0.912 0.454 0.429
O 0.548 0.989 0.938
O 0.683 0.742 0.063
O 0.533 0.479 0.565
O 0.335 0.110 0.176
O 0.081 0.835 0.825
O 0.987 0.219 0.332
O 0.926 0.159 0.672
O 0.925 0.769 0.962
O 0.234 0.896 0.031
O 0.872 0.039 0.464
O 0.956 0.288 0.536
O 0.564 0.130 0.438
O 0.210 0.661 0.921
O 0.350 0.405 0.062
O 0.187 0.123 0.563
O 0.015 0.786 0.170
O 0.752 0.498 0.827
O 0.614 0.893 0.330
O 0.593 0.835 0.678
O 0.596 0.435 0.964
O 0.905 0.566 0.033
O 0.552 0.711 0.471
O 0.612 0.960 0.539
O 0.244 0.800 0.433
O 0.883 0.328 0.928
O 0.008 0.070 0.060
O 0.860 0.809 0.573
Rb has 7 O at 2.84–3.17 Å; K has 7 O at 2.76–3.16 Å; Tl has 7 O at 2.77–3.13 Å; P has 4 O at 1.48–1.62 Å.
Volume 15.60 Å³/atom. Energy +2.2 meV/atom.

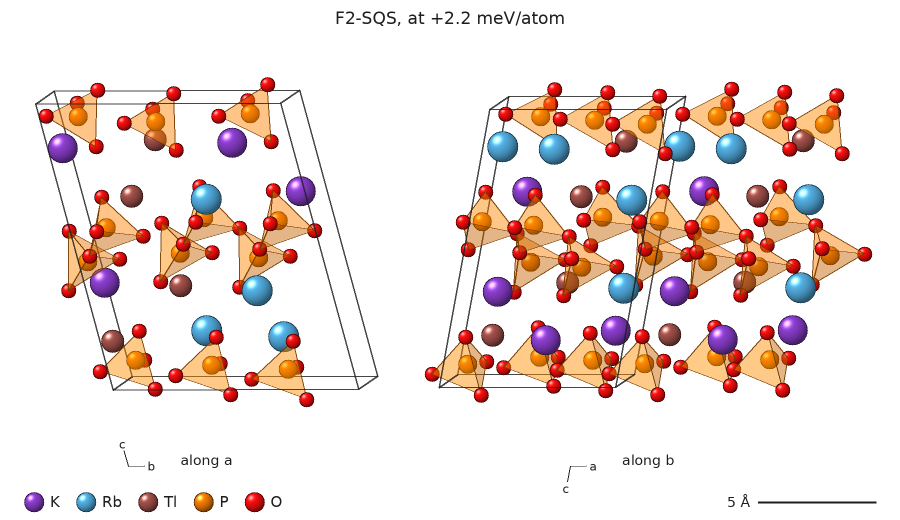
F2-SQS, at +2.2 meV/atom, seen along a (left) and along b (right), with its conventional cell outlined. Polyhedra are drawn round P, and the bonds of Rb, K and Tl are left out.

## Framework F3

Framework F3 was taken from state S1113. In its cell of 60 atoms, K, Rb and Tl share sites, which gives 34650 arrangements. With the shared sites taken as alike it has space group P21, and 3 symmetry operations map the cell on itself. 1822 distinct ones were relaxed. A lattice cluster expansion proposed most of them, by importance sampling, but every energy is the potential's own.

At 300 K, kT = 0.02585 eV. For F3, the 10 largest terms g exp(−ΔE/kT), with ΔE in eV for the cell of 60 atoms above its lowest ordering, and g the number of arrangements that an ordering stands for:
17.54 × exp(−0.0040/0.02585) = 15.02
46.65 × exp(−0.0297/0.02585) = 14.79
54.51 × exp(−0.0352/0.02585) = 13.99
67.92 × exp(−0.0409/0.02585) = 13.98
40.62 × exp(−0.0281/0.02585) = 13.68
19.11 × exp(−0.0090/0.02585) = 13.49
74.5 × exp(−0.0454/0.02585) = 12.86
26.67 × exp(−0.0216/0.02585) = 11.56
32.92 × exp(−0.0284/0.02585) = 10.96
89.38 × exp(−0.0547/0.02585) = 10.79
The other 1812 orderings add 2445.
Z = 2576, so F = −kT ln Z = -0.2030 eV for the cell, or -3.38 meV/atom. The mean ΔE is 0.0559 eV, so S = ln Z + ⟨ΔE⟩/kT = 7.854 + 2.162 = 10.016 k for the cell, against ln 34650 = 10.453 k for a random arrangement.

At 900 K, kT = 0.07756 eV. For F3, the 10 largest terms g exp(−ΔE/kT), with ΔE in eV for the cell of 60 atoms above its lowest ordering, and g the number of arrangements that an ordering stands for:
97.85 × exp(−0.0578/0.07756) = 46.45
89.38 × exp(−0.0547/0.07756) = 44.17
74.5 × exp(−0.0454/0.07756) = 41.48
98.69 × exp(−0.0697/0.07756) = 40.2
67.92 × exp(−0.0409/0.07756) = 40.1
85.06 × exp(−0.0674/0.07756) = 35.68
202.4 × exp(−0.1349/0.07756) = 35.52
54.51 × exp(−0.0352/0.07756) = 34.64
72.24 × exp(−0.0583/0.07756) = 34.06
105 × exp(−0.0883/0.07756) = 33.63
The other 1812 orderings add 1.286e+04.
Z = 1.325e+04, so F = −kT ln Z = -0.7361 eV for the cell, or -12.27 meV/atom. The mean ΔE is 0.0711 eV, so S = ln Z + ⟨ΔE⟩/kT = 9.491 + 0.917 = 10.408 k for the cell, against ln 34650 = 10.453 k for a random arrangement.

The lowest ordering of F3:
P1; a 8.529, b 10.434, c 11.585, α 84.0, β 84.3, γ 81.5
K 0.692 0.568 0.959
K 0.654 0.433 0.689
K 0.361 0.569 0.291
K 0.325 0.432 0.021
Rb 0.753 0.107 0.502
Rb 0.587 0.895 0.165
Rb 0.244 0.896 0.498
Rb 0.914 0.896 0.832
Tl 0.032 0.569 0.628
Tl 0.983 0.432 0.353
Tl 0.426 0.105 0.834
Tl 0.092 0.104 0.167
P 0.729 0.197 0.959
P 0.684 0.291 0.192
P 0.347 0.711 0.773
P 0.310 0.806 0.003
P 0.015 0.709 0.101
P 0.020 0.295 0.862
P 0.675 0.709 0.440
P 0.639 0.807 0.669
P 0.393 0.195 0.292
P 0.358 0.291 0.525
P 0.062 0.198 0.630
P 0.972 0.804 0.333
O 0.595 0.421 0.161
O 0.562 0.184 0.216
O 0.784 0.234 0.079
O 0.685 0.064 0.973
O 0.614 0.305 0.910
O 0.740 0.701 0.733
O 0.306 0.940 0.037
O 0.133 0.773 0.001
O 0.359 0.815 0.866
O 0.418 0.580 0.820
O 0.348 0.062 0.306
O 0.411 0.698 0.065
O 0.927 0.424 0.832
O 0.899 0.187 0.886
O 0.119 0.241 0.747
O 0.092 0.580 0.148
O 0.858 0.725 0.053
O 0.134 0.276 0.952
O 0.632 0.942 0.700
O 0.462 0.770 0.669
O 0.685 0.814 0.531
O 0.738 0.577 0.491
O 0.518 0.734 0.391
O 0.795 0.269 0.285
O 0.276 0.423 0.491
O 0.229 0.190 0.553
O 0.280 0.305 0.244
O 0.452 0.228 0.412
O 0.187 0.735 0.730
O 0.473 0.269 0.615
O 0.960 0.938 0.367
O 0.799 0.760 0.337
O 0.011 0.815 0.195
O 0.025 0.063 0.647
O 0.941 0.302 0.582
O 0.084 0.700 0.391
Rb has 8 O at 2.79–3.18 Å; K has 7 O at 2.69–3.09 Å; Tl has 7 or 8 O at 2.73–3.17 Å; P has 4 O at 1.48–1.62 Å.
Volume 16.84 Å³/atom. Energy +4.2 meV/atom.

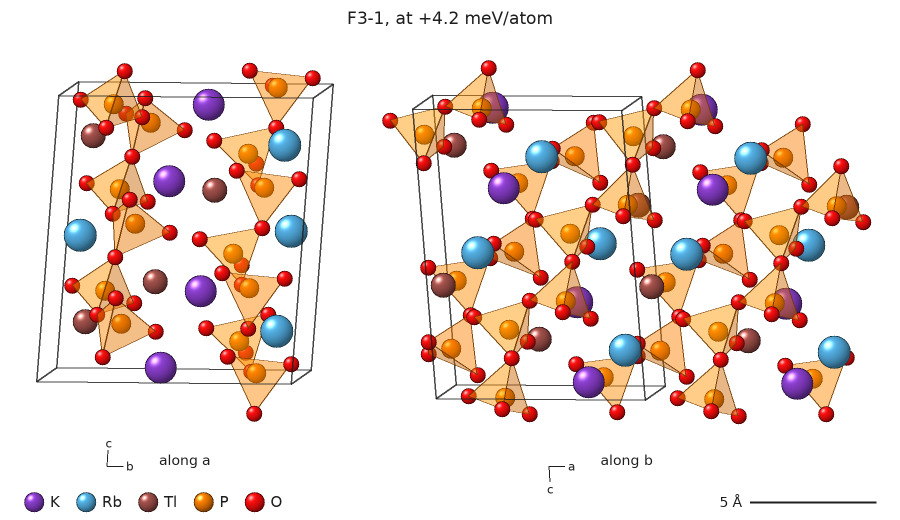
F3-1, at +4.2 meV/atom, seen along a (left) and along b (right), with its conventional cell outlined. Polyhedra are drawn round P, and the bonds of Rb, K and Tl are left out.

The special quasirandom structure of F3, relaxed:
P1; a 8.486, b 10.520, c 11.590, α 83.4, β 84.4, γ 81.1
K 0.657 0.433 0.689
K 0.030 0.571 0.627
K 0.246 0.898 0.498
K 0.917 0.898 0.828
Rb 0.369 0.568 0.295
Rb 0.981 0.435 0.354
Rb 0.755 0.105 0.503
Rb 0.087 0.103 0.169
Tl 0.701 0.570 0.963
Tl 0.315 0.433 0.016
Tl 0.575 0.902 0.161
Tl 0.429 0.102 0.832
P 0.728 0.190 0.958
P 0.689 0.282 0.192
P 0.346 0.718 0.766
P 0.306 0.809 0.999
P 0.007 0.721 0.104
P 0.020 0.287 0.857
P 0.678 0.719 0.442
P 0.646 0.810 0.670
P 0.391 0.196 0.298
P 0.356 0.291 0.529
P 0.067 0.188 0.630
P 0.977 0.807 0.338
O 0.606 0.414 0.162
O 0.559 0.183 0.220
O 0.783 0.223 0.078
O 0.688 0.056 0.971
O 0.611 0.297 0.908
O 0.746 0.699 0.730
O 0.306 0.941 0.033
O 0.125 0.779 0.001
O 0.350 0.817 0.862
O 0.419 0.586 0.810
O 0.349 0.063 0.320
O 0.406 0.699 0.062
O 0.931 0.416 0.821
O 0.897 0.182 0.883
O 0.123 0.228 0.748
O 0.073 0.588 0.148
O 0.847 0.750 0.057
O 0.128 0.270 0.953
O 0.646 0.941 0.707
O 0.465 0.782 0.667
O 0.692 0.823 0.532
O 0.745 0.588 0.492
O 0.517 0.744 0.398
O 0.805 0.256 0.282
O 0.261 0.419 0.503
O 0.237 0.182 0.555
O 0.274 0.301 0.246
O 0.453 0.240 0.413
O 0.187 0.741 0.719
O 0.476 0.270 0.617
O 0.974 0.939 0.372
O 0.799 0.772 0.338
O 0.021 0.819 0.199
O 0.032 0.053 0.646
O 0.946 0.292 0.580
O 0.079 0.698 0.399
Rb has 7 or 8 O at 2.81–3.16 Å; K has 7 or 8 O at 2.70–3.25 Å; Tl has 7 or 8 O at 2.72–3.23 Å; P has 4 O at 1.48–1.62 Å.
Volume 16.87 Å³/atom. Energy +5.4 meV/atom.

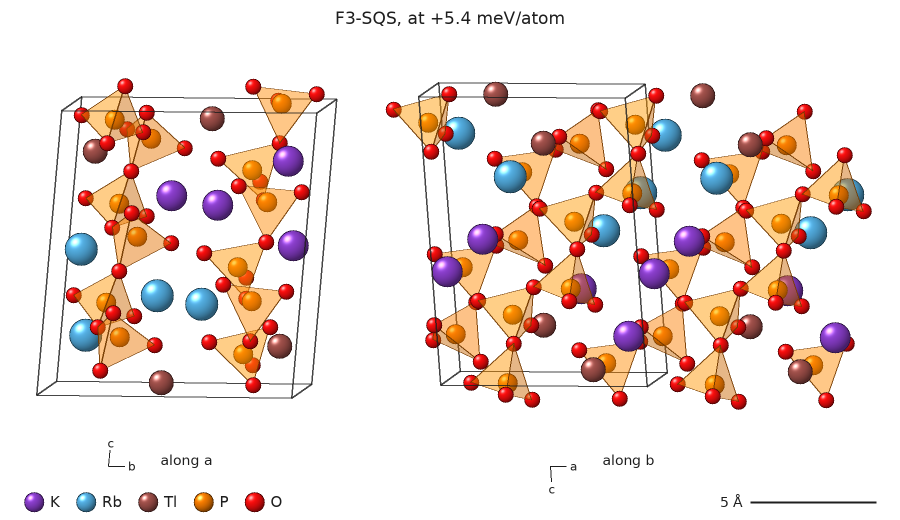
F3-SQS, at +5.4 meV/atom, seen along a (left) and along b (right), with its conventional cell outlined. Polyhedra are drawn round P, and the bonds of Rb, K and Tl are left out.

## Framework F4

Framework F4 was taken from state S2526. In its cell of 45 atoms, K, Rb and Tl share sites, which gives 1680 arrangements. With the shared sites taken as alike it has space group P1, and 1 symmetry operations map the cell on itself. Symmetry leaves 1680 distinct ones, and all were relaxed. In 182 the atoms left the framework as they relaxed.

At 300 K, kT = 0.02585 eV. For F4, the 10 largest terms g exp(−ΔE/kT), with ΔE in eV for the cell of 45 atoms above its lowest ordering, and g the number of arrangements that an ordering stands for:
1 × exp(−0.0000/0.02585) = 1
1 × exp(−0.0242/0.02585) = 0.3927
1 × exp(−0.0252/0.02585) = 0.3773
1 × exp(−0.0271/0.02585) = 0.3507
1 × exp(−0.0395/0.02585) = 0.2173
1 × exp(−0.0538/0.02585) = 0.1247
1 × exp(−0.0610/0.02585) = 0.09439
1 × exp(−0.0673/0.02585) = 0.07397
1 × exp(−0.0698/0.02585) = 0.0671
1 × exp(−0.0774/0.02585) = 0.05
The other 1670 orderings add 0.415.
Z = 3.163, so F = −kT ln Z = -0.0298 eV for the cell, or -0.66 meV/atom. The mean ΔE is 0.0346 eV, so S = ln Z + ⟨ΔE⟩/kT = 1.152 + 1.337 = 2.489 k for the cell, against ln 1680 = 7.426 k for a random arrangement.

At 900 K, kT = 0.07756 eV. For F4, the 10 largest terms g exp(−ΔE/kT), with ΔE in eV for the cell of 45 atoms above its lowest ordering, and g the number of arrangements that an ordering stands for:
1 × exp(−0.0000/0.07756) = 1
1 × exp(−0.0242/0.07756) = 0.7323
1 × exp(−0.0252/0.07756) = 0.7226
1 × exp(−0.0271/0.07756) = 0.7052
1 × exp(−0.0395/0.07756) = 0.6012
1 × exp(−0.0538/0.07756) = 0.4996
1 × exp(−0.0610/0.07756) = 0.4553
1 × exp(−0.0673/0.07756) = 0.4198
1 × exp(−0.0698/0.07756) = 0.4064
1 × exp(−0.0774/0.07756) = 0.3684
The other 1670 orderings add 20.33.
Z = 26.24, so F = −kT ln Z = -0.2534 eV for the cell, or -5.63 meV/atom. The mean ΔE is 0.1858 eV, so S = ln Z + ⟨ΔE⟩/kT = 3.267 + 2.396 = 5.663 k for the cell, against ln 1680 = 7.426 k for a random arrangement.

The lowest ordering of F4:
P1; a 6.195, b 10.007, c 13.304, α 105.7, β 98.6, γ 100.0
K 0.025 0.462 0.990
K 0.544 0.315 0.202
K 0.429 0.386 0.800
Rb 0.502 0.945 0.359
Rb 0.493 0.633 0.563
Rb 0.079 0.560 0.303
Tl 0.634 0.757 0.898
Tl 0.320 0.928 0.059
Tl 0.668 0.083 0.719
P 0.859 0.401 0.500
P 0.555 0.581 0.107
P 0.902 0.838 0.181
P 0.979 0.562 0.729
P 0.071 0.136 0.275
P 0.012 0.868 0.511
P 0.082 0.166 0.506
P 0.230 0.134 0.895
P 0.133 0.858 0.727
O 0.102 0.956 0.833
O 0.973 0.257 0.266
O 0.810 0.754 0.458
O 0.254 0.141 0.010
O 0.648 0.389 0.428
O 0.473 0.586 0.994
O 0.084 0.806 0.249
O 0.261 0.225 0.600
O 0.214 0.552 0.738
O 0.876 0.238 0.499
O 0.369 0.536 0.159
O 0.748 0.510 0.118
O 0.871 0.997 0.242
O 0.957 0.715 0.711
O 0.239 0.857 0.494
O 0.927 0.834 0.070
O 0.077 0.479 0.493
O 0.661 0.754 0.179
O 0.817 0.458 0.621
O 0.446 0.153 0.856
O 0.947 0.011 0.491
O 0.019 0.917 0.640
O 0.262 0.101 0.226
O 0.169 0.155 0.401
O 0.064 0.211 0.855
O 0.856 0.547 0.815
O 0.361 0.841 0.720
Rb has 6 or 7 O at 2.65–3.28 Å (uncounted ones from 3.21); K has 5 or 6 O at 2.53–2.92 Å; Tl has 3 O at 2.46–2.80 Å; P has 4 O at 1.46–1.73 Å.
Volume 17.00 Å³/atom. Energy +57.2 meV/atom.

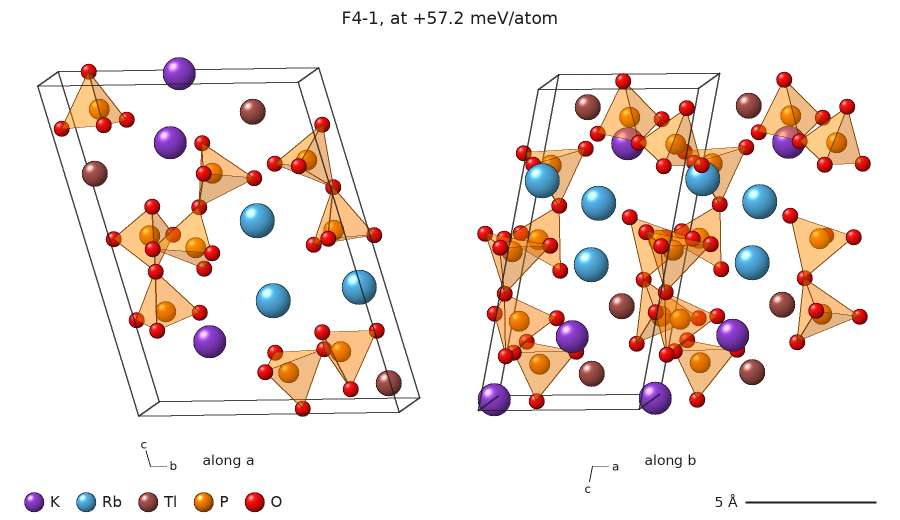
F4-1, at +57.2 meV/atom, seen along a (left) and along b (right), with its conventional cell outlined. Polyhedra are drawn round P, and the bonds of Rb, K and Tl are left out.

The special quasirandom structure of F4, relaxed:
P1; a 6.163, b 9.605, c 13.222, α 101.0, β 98.6, γ 95.7
K 0.482 0.901 0.344
K 0.073 0.433 0.030
K 0.068 0.583 0.310
Rb 0.664 0.726 0.871
Rb 0.337 0.928 0.034
Rb 0.529 0.355 0.874
Tl 0.572 0.341 0.250
Tl 0.575 0.063 0.667
Tl 0.496 0.631 0.582
P 0.911 0.428 0.520
P 0.561 0.611 0.127
P 0.899 0.857 0.169
P 0.055 0.528 0.749
P 0.084 0.140 0.265
P 0.017 0.866 0.511
P 0.121 0.167 0.496
P 0.068 0.123 0.846
P 0.112 0.839 0.735
O 0.025 0.935 0.823
O 0.012 0.283 0.271
O 0.822 0.780 0.441
O 0.215 0.168 0.951
O 0.691 0.446 0.466
O 0.444 0.618 0.020
O 0.090 0.809 0.229
O 0.320 0.231 0.571
O 0.294 0.526 0.748
O 0.927 0.259 0.485
O 0.407 0.572 0.199
O 0.754 0.524 0.126
O 0.872 0.019 0.230
O 0.993 0.688 0.739
O 0.247 0.845 0.497
O 0.895 0.860 0.057
O 0.112 0.515 0.505
O 0.669 0.780 0.184
O 0.904 0.438 0.642
O 0.178 0.145 0.755
O 0.984 0.032 0.516
O 0.984 0.862 0.629
O 0.266 0.099 0.209
O 0.173 0.118 0.384
O 0.835 0.157 0.844
O 0.946 0.494 0.835
O 0.354 0.848 0.744
Rb has 5 to 7 O at 2.66–3.16 Å (uncounted ones from 3.26); K has 5 or 6 O at 2.60–3.11 Å (uncounted ones from 3.14); Tl has 5 O at 2.50–3.09 Å; P has 4 O at 1.45–1.76 Å.
Volume 16.73 Å³/atom. Energy +71.9 meV/atom.

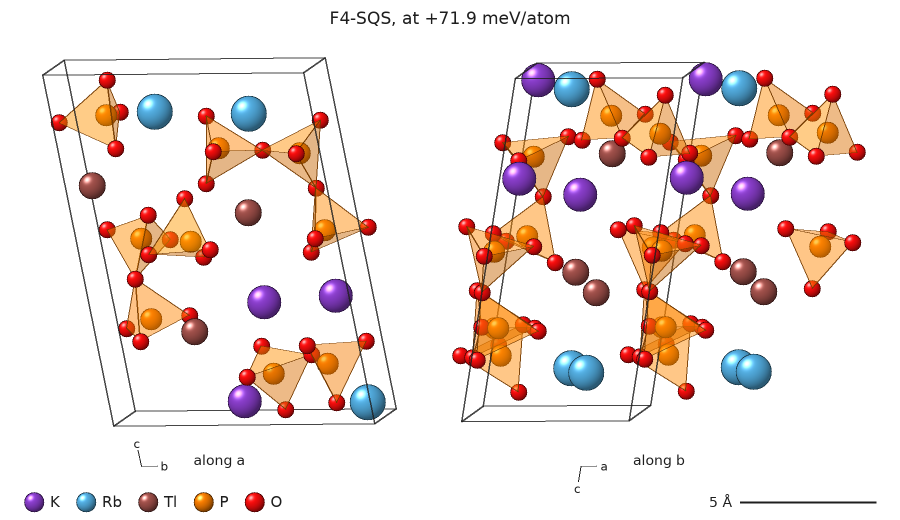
F4-SQS, at +71.9 meV/atom, seen along a (left) and along b (right), with its conventional cell outlined. Polyhedra are drawn round P, and the bonds of Rb, K and Tl are left out.

## Competing phases

368 phases of these elements were relaxed in the same potential. They are known or predicted structures, some with an element swapped. The lowest mixture of them with the composition KRbTlP3O9, by shares of the atoms, with formation energies in eV per atom:
0.3333 of RbPO3 (P21/c), -2.5339
0.3333 of TlPO3 (P-421c), -2.0083
0.3333 of KPO3 (P21/c), -2.5337
The mixture's formation energy is -2.3586 and that of the lowest state of KRbTlP3O9 is -2.3574 eV per atom, so the crystal lies 1.2 meV/atom above the mixture at 0 K, without zero-point energy. At 0 K in this potential, KRbTlP3O9 is unstable against decomposition into RbPO3, TlPO3 and KPO3. A competing phase that the list lacks would raise that height.

Other phases, with the space group that each started in, its formation energy in eV per atom and its height in meV per atom above that mixture's plane, which isn't unique, as the mixture has fewer phases than elements:
TlP5 (Pmc21) -0.008, 0
Tl (P63/mmc) 0.000, 0
Tl (Im-3m) 0.000, 0
KPO3 (P21/c) -2.533, +1
Tl (Fm-3m) 0.002, +2
Tl (P63/mmc) 0.003, +3
KPO3 (P21/c) -2.530, +4
RbPO3 (P21/c) -2.530, +4
TlP2 (P21/c) 0.003, +10
P (Cmce) 0.000, +10
TlP15 (P-1) 0.003, +12
RbPO3 (Pnma) -2.520, +14
P (P2/c) 0.006, +16
P (P-1) 0.009, +19
Tl3PO4 (P63) -1.638, +35
TlP2 (C2/m) 0.048, +55
K5P3O10 (C2/c) -2.532, +57
KP15 (P-1) -0.113, +61
RbP15 (P-1) -0.112, +62
Tl2PO3 (Pbca) -1.606, +67
Rb5P3O10 (C2/c) -2.514, +76
K3TlP2O7 (C2221) -2.330, +78
Tl3P11 (Cm) 0.074, +82
RbP11 (P21/m) -0.145, +83
K4P2O7 (C2) -2.523, +88
K3RbP2O7 (C2221) -2.517, +94
RbP3O8 (P-3) -2.352, +99
KP3O8 (P-3) -2.350, +101
K4P2O7 (P63/mmc) -2.497, +114
K4P2O7 (P-1) -2.491, +119
P (Pmna) 0.109, +119
Rb4P2O7 (P63/mmc) -2.488, +123
RbP7 (Pbcm) -0.208, +130
Rb4P2O7 (P-1) -2.476, +134
KP7 (Pbcm) -0.191, +146
PO2 (Pnma) -2.065, +167
RbP5 (Pmc21) -0.274, +172
P2O5 (Pnma) -2.215, +176
KP5 (Pmc21) -0.268, +178
P2O5 (Fdd2) -2.207, +184
RbTl12 (I4/mmm) -0.011, +191
Tl2P2O7 (P-1) -1.935, +195
KTl11 (P6/mmm) -0.022, +197
P2O5 (P212121) -2.195, +197
K3PO4 (Pnma) -2.461, +198
KTl12 (I4/mmm) -0.004, +198
RbTl11 (P6/mmm) -0.020, +199
RbTlP2O7 (P21/c) -2.166, +202
KTlP2O7 (P21/c) -2.162, +206
P4O9 (R-3c) -2.112, +206
K3PO4 (P-1) -2.450, +209
KP5 (Pnma) -0.237, +209
Tl2PO4 (Pnma) -1.703, +210
PO2 (C2/c) -2.016, +216
Rb3P11 (Pbcn) -0.348, +223
P2O5 (R3c) -2.167, +224
RbP5 (Pnma) -0.221, +226
TlP3O9 (Cc) -2.091, +227
Rb3PO4 (Pnma) -2.432, +227
K3P11 (Pbcn) -0.341, +230
K3TlP2O8 (P21/m) -2.245, +230
KTl8 (I4/mmm) -0.048, +243
RbTlPO4 (Pmn21) -2.043, +244
RbTl8 (I4/mmm) -0.034, +258
K3Tl2P3O12 (C2/c) -2.142, +260
K3PO4 (Pmn21) -2.390, +268
Rb3TlP2O8 (P-3m1) -2.194, +281
Rb3PO4 (Pmn21) -2.359, +299
KTl7 (Fm-3m) -0.019, +309
RbTl7 (Immm) -0.018, +311
Rb3P7 (P41) -0.463, +333
K3P7 (P41) -0.444, +351
K2PO4 (P21/c) -2.310, +353
Rb3P7 (P212121) -0.426, +370
KTl5 (Cmmm) -0.064, +373
K3P7 (P212121) -0.421, +374
Tl4O (P-3m1) -0.294, +374
RbTl5 (C2/m) -0.047, +392
TlPO4 (Cmcm) -1.811, +419
TlPO4 (Pnma) -1.806, +424
K3Tl13 (Amm2) -0.056, +436
RbP2 (C2/m) -0.438, +444
RbTl4 (I4/mmm) -0.072, +454
Rb3Tl13 (Amm2) -0.039, +454
TlPO4 (I41/a) -1.772, +459
KTl4 (I4/mmm) -0.058, +467
KP2 (C2/m) -0.415, +467
TlPO4 (P21/c) -1.762, +469
K3Tl11 (Immm) -0.087, +476
Rb3Tl11 (Immm) -0.081, +483
K2Tl7 (P-3m1) -0.091, +493
Rb2Tl7 (P-3m1) -0.089, +495
Tl2PO5 (P-1) -1.580, +511
KTl3 (Cmcm) -0.114, +543
Tl2O (R-3m) -0.569, +545
Tl2O (C2/m) -0.569, +545
KRbTl6 (Amm2) -0.109, +548
RbTl3 (Cmcm) -0.108, +549
Rb2P3 (Fmmm) -0.495, +563
Rb2P3 (Fddd) -0.494, +564
KTl3 (P63/mmc) -0.087, +569
KRbP3 (Fmmm) -0.487, +570
K2P3 (Fddd) -0.481, +576
K2P3 (P1) -0.481, +576
K2P3 (Fmmm) -0.481, +576
KTl3 (Fm-3m) -0.076, +581
KTl3 (I4/mmm) -0.076, +581
RbTl3 (P63/mmc) -0.072, +585
RbPO4 (P-1) -2.072, +597
K3Tl7 (Cmcm) -0.137, +651
K3Tl8 (C2/m) -0.065, +651
RbTl3 (I-4m2) -0.003, +654
K2RbTl7 (Cmcm) -0.131, +657
K2Tl12O7 (P-3) -0.707, +658
Rb2Tl12O7 (P-3) -0.707, +658
K2Tl5 (C2/m) -0.089, +662
RbTl5O3 (P31m) -0.734, +673
K49Tl108 (Pm-3) -0.145, +675
Rb2Tl5 (C2/c) -0.049, +702
KTl2 (Imma) -0.154, +722
KRbTl4 (Imm2) -0.142, +734
RbTl2 (Imma) -0.135, +741
K3RbTl8 (P3m1) -0.127, +749
Tl4O3 (P21/m) -0.672, +762
RbTl2 (P63/mmc) -0.113, +764
Rb5Tl9 (P-62m) -0.140, +799
K5Tl9 (P-62m) -0.139, +799
KP (P21/c) -0.487, +832
KP (P212121) -0.485, +833
Tl3PO7 (R3m) -1.288, +841
RbP (P21/c) -0.461, +858
RbP (P212121) -0.460, +859
KTlO (C2/m) -1.059, +931
RbTlO (C2/m) -1.048, +943
K8Tl11 (R-3c) -0.155, +951
Rb2Tl3 (I4/mmm) -0.096, +955
Rb8Tl11 (R-3c) -0.151, +955
K2Tl3 (I4/mmm) -0.080, +971
K5P4 (C2/m) -0.462, +1002
TlO (Aem2) -0.667, +1005
K4RbP4 (C2/m) -0.457, +1007
K2Rb3P4 (C2/m) -0.445, +1020
K3Rb2P4 (C2/m) -0.445, +1020
KRb4P4 (Cm) -0.440, +1024
Rb5P4 (C2/m) -0.438, +1027
KRb4P4 (C2/m) -0.436, +1029
K4P3 (Cmcm) -0.442, +1063
K3Tl4 (R-3m) -0.060, +1066
Rb4P3 (Cmcm) -0.415, +1091
Rb8Tl8O (R-3) -0.318, +1116
KTlO2 (R-3m) -1.196, +1133
K6Tl7 (R-3m) -0.077, +1135
KTl (Cmce) -0.144, +1170
RbTl (Cmce) -0.134, +1180
RbTlO2 (R-3m) -1.144, +1185
RbTl3O5 (Pnma) -0.951, +1199
KTl (Cmcm) -0.114, +1199
KTl (P63/mmc) -0.104, +1210
Rb2Tl4O7 (P-31m) -0.991, +1214
RbTl (Cmcm) -0.100, +1214
KTl (Fd-3m) -0.098, +1215
Tl2O3 (Ia-3) -0.791, +1215
K6TlP3 (P1) -0.355, +1224
Tl2O3 (R-3c) -0.774, +1232
Tl2O3 (Pbca) -0.771, +1236
RbTl (P63/mmc) -0.078, +1236
RbTl (Fd-3m) -0.049, +1265
K3TlO2 (Pnma) -1.135, +1294
Rb3Tl2O4 (C2/c) -1.067, +1296
K3TlO3 (P21/c) -1.262, +1297
K3TlO3 (C2/m) -1.252, +1307
Rb3TlO3 (P21/c) -1.239, +1320
K5Tl2O5 (C2/m) -1.162, +1326
Rb3TlO2 (P-1) -1.102, +1327
Rb3TlO3 (C2/m) -1.232, +1328
K5Tl3O (Cmcm) -0.487, +1344
Rb3TlO2 (Pnma) -1.077, +1352
Rb5Tl3O (Cmcm) -0.464, +1368
K5TlO4 (Pbca) -1.277, +1374
K4RbTlO4 (Pbca) -1.277, +1375
K5Tl4 (R-3m) -0.078, +1382
Rb8Tl2O7 (P21/c) -1.226, +1387
Rb5Tl4 (R-3m) -0.057, +1403
Rb5TlO4 (Pbca) -1.233, +1419
K10Tl7 (P21/c) -0.122, +1423
K2P (R-3m) -0.326, +1429
Rb5TlO4 (Pmmn) -1.196, +1456
Rb4TlO3 (Cc) -1.078, +1490
K5TlO3 (C2/m) -1.064, +1510
K3P (P63cm) -0.297, +1676
K3P (P63/mmc) -0.297, +1676
K2O (Fm-3m) -1.182, +1684
K2O (Pbca) -1.182, +1684
K2O (Immm) -1.182, +1684
K5RbP2 (P3m1) -0.284, +1689
K2Tl (C2221) -0.055, +1697
K2RbP (P-6m2) -0.272, +1701
K3P (Fm-3m) -0.260, +1713
KRb2P (P63/mmc) -0.260, +1714
K3RbO2 (P-4m2) -1.151, +1715
K2RbP (Fm-3m) -0.257, +1716
KRb5P2 (P-6m2) -0.242, +1732
KRbO (Pnma) -1.134, +1733
KRbO (R-3m) -1.132, +1734
Rb3P (P63/mmc) -0.228, +1745
KRb3O2 (C2/m) -1.109, +1758
KRb5O3 (P2/m) -1.100, +1767
KO (Cmce) -1.216, +1769
KO (Immm) -1.215, +1770
Rb2O (Fm-3m) -1.090, +1777
Rb2O (Pnnm) -1.090, +1777
K5RbO3 (C2/m) -1.089, +1777
Rb2O (R-3m) -1.090, +1777
Rb3P (Fm-3m) -0.195, +1779
Rb2O (Pnma) -1.078, +1789
KO (P-62m) -1.196, +1789
KRbO2 (C2/c) -1.184, +1802
K5Rb7O6 (Amm2) -1.055, +1812
RbO (Immm) -1.172, +1814
RbO (Cmce) -1.169, +1817
KRb6O4 (P63mc) -1.050, +1838
RbO (P-62m) -1.146, +1840
K2Rb5O4 (C2/m) -1.002, +1886
K3Rb2O2 (C2/m) -0.914, +1918
K7RbO3 (P3m1) -0.887, +1936
K3O (P-1) -0.850, +1957
Rb5O2 (C2/c) -0.874, +1959
KRb7O3 (Cm) -0.861, +1962
K2RbO (P-1) -0.837, +1970
K3O (P63/mcm) -0.826, +1980
K5RbO2 (Amm2) -0.822, +1985
K3Tl (Fm-3m) 0.018, +1989
K3Rb3O2 (Pm) -0.814, +1993
KRb2O (Ama2) -0.810, +1997
KRb5O2 (Amm2) -0.805, +2002
Rb3O (P63/mcm) -0.801, +2006
K2RbO4 (Cc) -1.008, +2029
KRb2O4 (Cc) -1.002, +2035
K3RbO6 (R-3c) -1.014, +2043
Rb2O3 (I-42d) -1.010, +2048
Rb2O3 (R3c) -1.007, +2050
KRb3O6 (R-3c) -1.006, +2052
K2O3 (I-43d) -0.999, +2058
K4Rb3O2 (C2/c) -0.726, +2061
K6RbO2 (Ibam) -0.723, +2064
Rb2O3 (I-43d) -0.988, +2069
K3Rb4O2 (C2/c) -0.716, +2071
K3RbO (P-1) -0.651, +2120
Rb4O (P2/c) -0.648, +2123
K2Rb2O (Pbam) -0.644, +2127
K7RbO2 (Cmmm) -0.636, +2135
K9O2 (P21/m) -0.622, +2135
KRb3O (Pmma) -0.633, +2139
K8RbO2 (C2/m) -0.602, +2155
Rb9O2 (P21/m) -0.596, +2162
K7Rb2O2 (C2/m) -0.589, +2169
KRb8O2 (C2/m) -0.584, +2175
RbO2 (I4/mmm) -0.915, +2190
RbO2 (P21/m) -0.912, +2193
RbO2 (I4/mmm) -0.912, +2193
KRbO4 (C2/m) -0.908, +2197
KO2 (Immm) -0.906, +2199
KO2 (C2/m) -0.903, +2202
KO2 (I4/mmm) -0.903, +2202
KRb4O (I4/m) -0.542, +2205
KO2 (P21/c) -0.894, +2210
K3Rb2O (Cmcm) -0.530, +2217
K3RbO8 (I4/mmm) -0.887, +2218
K5Rb5O2 (C2/m) -0.524, +2223
RbO2 (Cmmm) -0.875, +2230
KRb3O8 (I-42m) -0.870, +2236
K6O (P63/m) -0.488, +2241
KRb2O6 (Immm) -0.851, +2254
K4Rb2O (I4/mmm) -0.468, +2262
Rb6O (P63/m) -0.467, +2264
K5RbO (Immm) -0.464, +2265
K13Tl2 (P-1) -0.005, +2272
K13O2 (P-1) -0.443, +2279
KRb5O (C2/c) -0.434, +2296
Rb16O3 (F222) -0.444, +2297
K7O (P-6m2) -0.414, +2302
Rb13O2 (P-1) -0.420, +2304
K4Rb3O (Imm2) -0.404, +2313
Rb7O (P-6m2) -0.402, +2316
Rb19O3 (Fm-3c) -0.409, +2317
KRb6O (C2/c) -0.400, +2317
K3Rb4O (Pmmn) -0.378, +2339
K6Rb2O (C2/m) -0.349, +2358
K2Rb6O (I4/mmm) -0.341, +2366
KRbO6 (C2/m) -0.648, +2517
RbO3 (P21/c) -0.631, +2534
KO3 (I4/mcm) -0.628, +2537
KO3 (Imm2) -0.613, +2552
K (Fm-3m) 0.000, +2627
K (R-3m) 0.001, +2628
Rb (Fm-3m) 0.000, +2628
Rb (I4/mmm) 0.000, +2628
K (P63/mmc) 0.001, +2628
Rb (Im-3m) 0.001, +2629
Rb (P-1) 0.001, +2629
K (Im-3m) 0.003, +2630
KO4 (Immm) -0.486, +2715
RbO4 (P21/c) -0.461, +2739
K2O9 (P21/c) -0.427, +2787
Rb2O9 (P21/c) -0.422, +2791
RbO8 (P1) -0.241, +3023
KO8 (P1) -0.234, +3031
RbO8 (C2) -0.226, +3038
RbO8 (Cm) -0.226, +3038
KO8 (Cm) -0.214, +3050
KO8 (C2) -0.200, +3064
O2 (C2/m) 0.000, +3344
O2 (P41212) 0.003, +3346

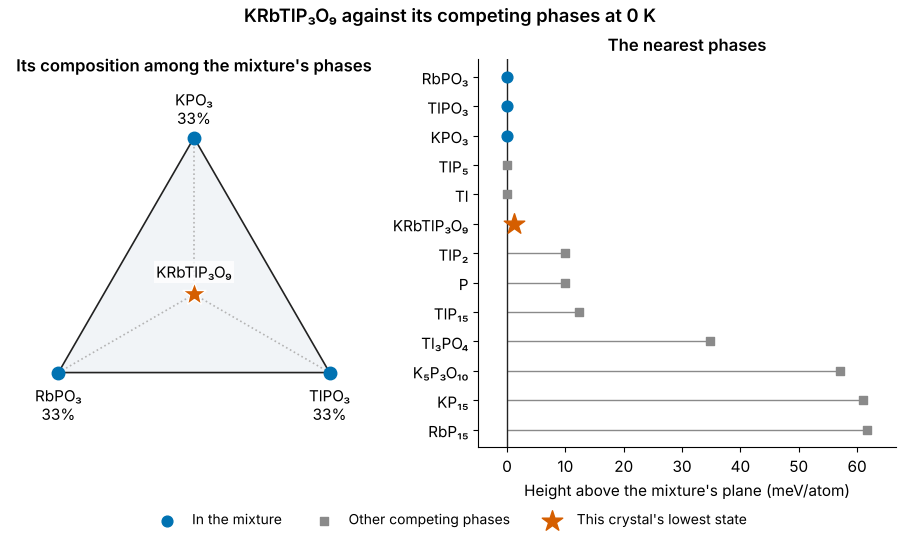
At 0 K the lowest state of KRbTlP3O9 lies 1.2 meV/atom above the lowest mixture of the competing phases that were tried, which by shares of the atoms is 33% RbPO3, 33% TlPO3 and 33% KPO3. On the right, the lowest form of each nearby phase is set against a plane through the mixture's energies. With fewer phases than elements that plane isn't unique, so the other phases' heights depend on its choice.

## The polymorphs against temperature

A polymorph is one ordered structure, or one framework with all its orderings, and states of nearly the same structure count as one. Its free energy is its static energy, with the free energy of its own orderings if it has any, plus harmonic vibrations, which for a framework are interpolated between those of up to three orderings. The symmetry copies of a framework's lowest ordering don't count as entropy in it, though some may remain where its symmetry wasn't found. Polymorphs don't mix: at each temperature the crystal takes the one of lowest free energy. The harmonic estimate flatters floppy frameworks, above all when hot, and knows nothing of melting. Orderings are worked out for only a few frameworks at most, so any other polymorph has no entropy of mixing, and its free energy is an upper bound.

The polymorphs in order of free energy at 300 K, with the space group (at a tolerance of its own, so it can differ from the other tables') and the volume in Å³/atom of the lowest state, and the energy in meV per atom above the products: static, and then the free energy at 100, 300, 600 and 900 K:
F1, P1, 15.61: +1.2; +0.5, -2.4, -7.1, -11.7 (orderings of one framework)
F2, P1, 15.60: +2.9; +2.2, -0.8, -5.3, -9.7 (orderings of one framework)
F3, P1, 16.84: +5.5; +4.4, +1.1, -4.4, -9.9 (orderings of one framework)
S1390, P1, 16.72: +6.8; +6.2, +5.3, +3.9, +2.7
S1487, P1, 16.39: +8.1; +7.5, +6.5, +5.1, +3.8
S1584, P1, 16.75: +9.4; +8.6, +6.8, +3.3, 0.0 (its lowest state is S1535)
S1490, P1, 16.74: +8.4; +7.8, +6.8, +5.2, +3.7
S1555, P1, 16.78: +9.0; +8.3, +6.8, +4.0, +1.3 (its lowest state is S1501)
S1517, P1, 16.74: +9.2; +8.3, +6.9, +4.6, +2.4
S1524, P1, 16.77: +9.3; +8.4, +6.9, +3.8, +0.3
S1571, P1, 16.71: +10.0; +8.9, +7.0, +3.9, +1.1
S1493, P1, 16.77: +8.8; +8.1, +7.0, +5.2, +3.6
S1516, P1, 16.77: +9.2; +8.4, +7.0, +4.8, +2.8
S1545, P1, 16.74: +9.6; +8.7, +7.0, +4.5, +2.2
S1608, P1, 16.69: +10.7; +9.4, +7.1, +3.6, +0.1 (its lowest state is S1606)
S1596, P1, 16.71: +10.3; +9.3, +7.1, +3.7, +0.5 (its lowest state is S1586; vibrations borrowed from the most alike state)
S1494, P1, 16.78: +8.9; +8.2, +7.2, +5.5, +4.0
S1629, P1, 16.72: +10.9; +9.6, +7.3, +3.8, +0.4
S1575, P1, 16.73: +10.1; +9.1, +7.3, +4.6, +2.0
S1491, P1, 16.35: +8.4; +8.4, +8.2, +8.0, +7.8 (its lowest state is S1489)
S1727, P1, 16.77: +12.7; +11.4, +9.1, +5.5, +2.1 (vibrations borrowed from the most alike state)
S1746, P1, 16.46: +13.7; +13.6, +13.3, +13.0, +12.8 (vibrations borrowed from the most alike state)
S1829, P213, 17.75: +23.4; +22.6, +21.4, +19.6, +17.8 (vibrations borrowed from the most alike state)
S1898, P1, 17.95: +27.7; +26.9, +25.7, +23.7, +21.8 (vibrations borrowed from the most alike state)

Would KRbTlP3O9 split into other compounds? At each temperature in K, its lowest polymorph, that polymorph's free energy in meV per atom above the products', so that it splits where this is positive, and the reaction:
0 (static): S1, +1.2; KRbTlP3O9 → RbPO3 + TlPO3 + KPO3
100: F1, +0.5; KRbTlP3O9 → TlPO3 + RbPO3 + KPO3
200: F1, -0.9; KRbTlP3O9 → TlPO3 + RbPO3 + KPO3
300: F1, -2.4; KRbTlP3O9 → TlPO3 + RbPO3 + KPO3
450: F1, -4.8; KRbTlP3O9 → TlPO3 + RbPO3 + KPO3
600: F1, -7.1; KRbTlP3O9 → TlPO3 + RbPO3 + KPO3
750: F1, -9.5; KRbTlP3O9 → TlPO3 + RbPO3 + KPO3
900: F1, -11.7; KRbTlP3O9 → TlPO3 + KPO3 + RbPO3

In this potential, at 100, 200, 300 and 450 K KRbTlP3O9 is within 5 meV/atom of KPO3, RbPO3 and TlPO3, which is taken as too close to call; at 600, 750 and 900 K it would not split into KPO3, RbPO3 and TlPO3. The products are the lowest mixture of the competing phases at each temperature, as ordered harmonic solids or ideal gases at 1 bar. There are no liquids, so a temperature at which a gas appears is rough. They form no solid solutions, which flatters a hot crystal. Nothing here says how fast it would split. TlPO3 had over 1% of imaginary modes in a small supercell, which were counted as real, so the products' free energy is rough.

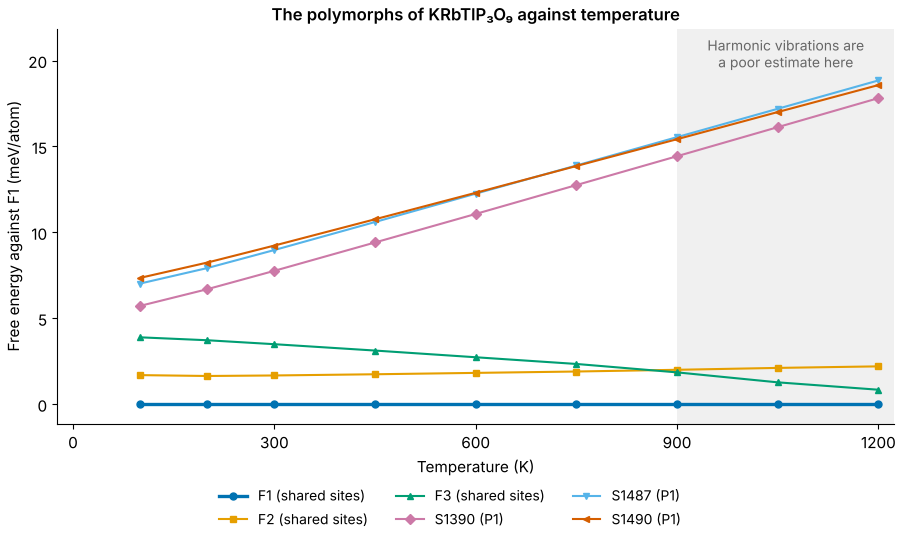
The free energies of the 6 polymorphs that come nearest to the lowest at some temperature up to 900 K, each with harmonic vibrations and any orderings of its own. The lowest is F1 from 100 to 900 K. The next is F2 at 300 K, 1.7 meV/atom higher, and F3 at 900 K, 1.8 meV/atom higher.

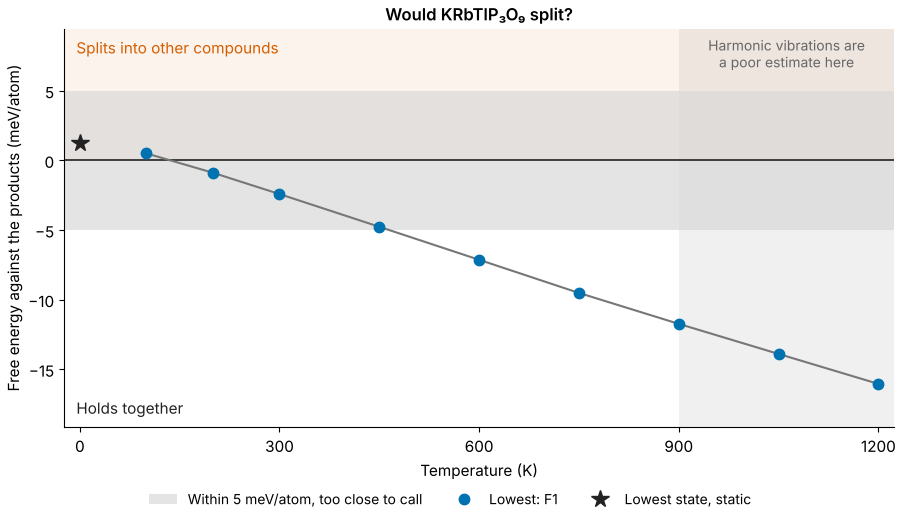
The free energy of the lowest polymorph against the lowest products at each temperature, in the learned potential with harmonic vibrations on both sides. It lies at -2.4 meV/atom at 300 K and -11.7 at 900 K. The products are KPO3, RbPO3 and TlPO3 at 300 K, and the same at 900 K. They form no solid solutions, and nothing is allowed to melt.
